# The electronic structure of SrMnAg2I8, state by state (part 1 of 2)

The nominal charges in SrMnAg2I8 are Sr +2, Mn +4, Ag +1 and I -1. A search with a learned interatomic potential found its low states, of which a few were chosen to stand for the rest. The states were relaxed in DFT (VASP 6.6.1, r²SCAN+rVV10, PAW, a cutoff of 600 eV, no spin-orbit coupling and no U), keeping their symmetry. They were picked by the potential's energies, as the lowest states of the close polymorphs and of some unlike ones, with samples of the orderings, so some low states are left out. The relaxations used a coarser k-mesh than the final energies and bands. Spins started parallel, so other magnetic orders weren't tried here. A structure is given by its space group, its conventional cell in Å and degrees, and one atom of each site, with its Wyckoff position and fractional coordinates. Wave vectors and meshes refer to the primitive cell that was calculated, which isn't always the one printed. An atom's neighbours are those within 1.2 times the distance of its nearest, with each distance scaled by the two atoms' covalent radii, and any within the sum of those radii.

F1-1, one ordering of polymorph F1, has 24 atoms in the cell that was calculated.
Its relaxation, from the learned potential's structure, with the volume in Å³/atom, the pressure in GPa, the largest force in eV/Å and the energy in meV/atom above the last step's:
35.573 +0.56 0.385 +3.53
36.288 +0.23 0.377 +3.79
35.673 +0.21 0.159 +0.63
36.278 -0.12 0.071 +0.52
36.054 -0.04 0.032 +0.05
35.846 +0.06 0.040 +0.10
35.967 0.00 0.009 0.00
Relaxed:
P21; a 11.012, b 4.427, c 17.923, α 90.0, β 98.9, γ 90.0
Sr 2a 0.002 0.174 0.144
Mn 2a 0.017 0.669 0.402
Ag 2a 0.593 0.598 0.018
Ag 2a 0.313 0.157 0.254
I 2a 0.766 0.176 0.843
I 2a 0.855 0.673 0.024
I 2a 0.519 0.661 0.432
I 2a 0.887 0.674 0.253
I 2a 0.179 0.170 0.373
I 2a 0.550 0.382 0.296
I 2a 0.860 0.168 0.444
I 2a 0.570 0.111 0.120
Sr has 7 I at 3.32–3.61 Å; Mn has 6 I at 2.84–2.97 Å; Ag has 4 I at 2.77–2.95 Å; I–I contacts of 2.80 Å.
By those neighbours, the Sr polyhedra share edges and faces with one another and form chains; the Mn polyhedra share edges with one another and form chains; the Ag polyhedra share corners and edges with one another and form chains. All the bonds between cations and anions together form isolated groups and a three-dimensional network.

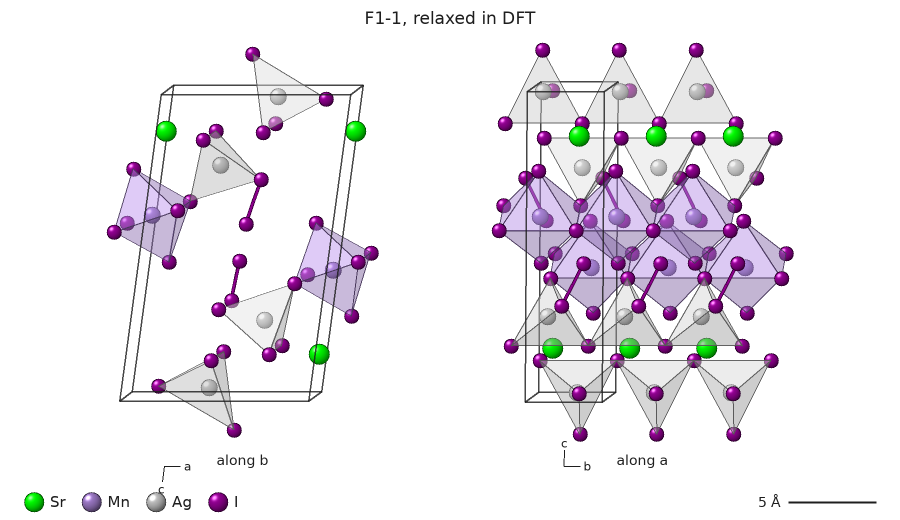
F1-1, relaxed in DFT, seen along b (left) and along a (right), with its conventional cell outlined. Polyhedra are drawn round Mn and Ag, and the bonds of Sr are left out.

Volume 35.97 Å³/atom. Energy +0.3 meV/atom above DFT's lowest, where the learned potential had 0.0 above its own lowest of these.
On the final k-mesh, 5×2×2, the largest force is 0.037 eV/Å.
The gap is 0.98 eV, and the smallest direct one 1.03 eV.
The valence top lies at 0.5 of the way from D to B in the up spin, and is 66% I p, 27% Mn d and 5% Ag d. Its inverse masses along x, y and z are 0.18, 0.55 and 1.02 per electron mass.
The conduction bottom lies at Γ in the down spin, and is 84% I p, 7% I s and 4% Ag d. Its inverse masses along x, y and z are 0.47, 0.55 and 3.92 per electron mass.
The net moment's size is 10.00 μB for the 24 atoms, with Mn 4.34 and I 0.00 to 0.07 in the atoms' spheres.
The relaxation and the bands in r²SCAN+rVV10 took 52.87 CPU core-hours.
The bands nearest the valence top, in eV from it, for the up spin:
Γ: -0.20 -0.14 -0.07 -0.03 1.00 1.78 3.17 3.36
Z: -0.24 -0.24 -0.12 -0.12 1.40 1.40 3.70 3.70
D: -0.26 -0.26 -0.15 -0.15 1.45 1.45 3.75 3.75
B: -0.22 -0.16 -0.11 -0.03 1.27 1.52 3.38 3.43
A: -0.20 -0.18 -0.12 -0.02 1.26 1.57 3.37 3.50
E: -0.28 -0.28 -0.09 -0.09 1.46 1.46 3.79 3.79
C_2: -0.30 -0.30 -0.06 -0.06 1.39 1.39 3.73 3.73
Y_2: -0.20 -0.15 -0.04 -0.02 1.03 1.78 3.37 3.47
0.5 of the way from Γ to Z: -0.24 -0.19 -0.17 -0.06 1.23 1.70 3.89 3.94
0.5 of the way from Z to D: -0.25 -0.25 -0.14 -0.14 1.43 1.43 3.73 3.73
0.5 of the way from D to B: -0.24 -0.23 -0.19 0.01 1.37 1.55 3.88 4.02
0.5 of the way from B to Γ: -0.22 -0.13 -0.10 -0.03 1.10 1.68 3.26 3.40
0.5 of the way from Γ to A: -0.21 -0.13 -0.10 -0.03 1.13 1.68 3.33 3.40
0.5 of the way from A to E: -0.34 -0.33 -0.10 -0.04 1.36 1.55 3.84 3.90
0.5 of the way from E to Z: -0.27 -0.27 -0.10 -0.10 1.42 1.42 3.77 3.77
0.5 of the way from Z to C_2: -0.27 -0.27 -0.09 -0.09 1.40 1.40 3.72 3.72
0.5 of the way from C_2 to Y_2: -0.35 -0.27 -0.11 -0.09 1.24 1.70 3.78 3.96
0.5 of the way from Y_2 to Γ: -0.21 -0.15 -0.05 -0.03 1.01 1.78 3.32 3.37
The bands nearest the valence top, in eV from it, for the down spin:
Γ: -0.34 -0.34 -0.20 -0.15 0.99 1.78 2.46 2.65
Z: -0.69 -0.69 -0.51 -0.51 1.40 1.40 2.67 2.67
D: -0.83 -0.83 -0.54 -0.54 1.45 1.45 2.67 2.67
B: -0.33 -0.33 -0.31 -0.11 1.28 1.52 2.46 2.65
A: -0.47 -0.36 -0.35 -0.12 1.26 1.57 2.46 2.65
E: -0.73 -0.73 -0.48 -0.48 1.46 1.46 2.67 2.67
C_2: -0.67 -0.67 -0.42 -0.42 1.39 1.39 2.67 2.67
Y_2: -0.44 -0.40 -0.24 -0.16 1.03 1.78 2.45 2.64
0.5 of the way from Γ to Z: -0.59 -0.45 -0.43 -0.34 1.24 1.70 2.72 2.78
0.5 of the way from Z to D: -0.74 -0.74 -0.53 -0.53 1.43 1.43 2.67 2.67
0.5 of the way from D to B: -0.52 -0.43 -0.43 -0.34 1.37 1.55 2.72 2.77
0.5 of the way from B to Γ: -0.35 -0.33 -0.25 -0.13 1.10 1.68 2.46 2.65
0.5 of the way from Γ to A: -0.44 -0.34 -0.30 -0.13 1.13 1.68 2.46 2.65
0.5 of the way from A to E: -0.52 -0.50 -0.42 -0.36 1.36 1.55 2.73 2.76
0.5 of the way from E to Z: -0.71 -0.71 -0.48 -0.48 1.42 1.42 2.67 2.67
0.5 of the way from Z to C_2: -0.67 -0.67 -0.47 -0.47 1.40 1.40 2.67 2.67
0.5 of the way from C_2 to Y_2: -0.60 -0.52 -0.52 -0.35 1.24 1.70 2.72 2.77
0.5 of the way from Y_2 to Γ: -0.40 -0.37 -0.23 -0.15 1.01 1.78 2.46 2.65
The density of states per eV and atom, smeared by 0.1 eV, against the energy in eV from the valence top. An orbital's share counts only what lies in the atoms' spheres. Energies with no states are left out. Columns: total, Mn d, Sr d, Ag s, Ag d, I p, I d, up, down.
-5.0: 0.19 0.00 0.00 0.00 0.01 0.09 0.00 0.09 0.09
-4.8: 0.33 0.00 0.00 0.00 0.02 0.15 0.00 0.17 0.17
-4.6: 0.19 0.00 0.00 0.00 0.03 0.07 0.00 0.10 0.09
-4.4: 0.27 0.01 0.00 0.00 0.04 0.09 0.00 0.20 0.07
-4.2: 0.74 0.02 0.00 0.01 0.17 0.20 0.00 0.45 0.29
-4.0: 1.56 0.02 0.00 0.02 0.57 0.36 0.00 0.76 0.80
-3.8: 1.75 0.05 0.00 0.01 0.70 0.36 0.00 0.87 0.88
-3.6: 1.85 0.20 0.00 0.01 0.67 0.37 0.00 1.10 0.75
-3.4: 1.51 0.15 0.00 0.00 0.56 0.30 0.00 0.89 0.63
-3.2: 1.86 0.16 0.00 0.00 0.77 0.33 0.00 1.00 0.86
-3.0: 1.78 0.21 0.00 0.00 0.78 0.27 0.00 0.98 0.80
-2.8: 1.76 0.34 0.00 0.01 0.68 0.25 0.00 1.08 0.69
-2.6: 1.29 0.18 0.00 0.01 0.38 0.28 0.00 0.70 0.59
-2.4: 1.07 0.08 0.00 0.00 0.23 0.32 0.00 0.53 0.54
-2.2: 1.22 0.08 0.00 0.00 0.21 0.41 0.00 0.65 0.57
-2.0: 1.13 0.06 0.01 0.00 0.14 0.43 0.00 0.59 0.54
-1.8: 1.26 0.04 0.01 0.00 0.13 0.52 0.00 0.60 0.66
-1.6: 1.42 0.04 0.01 0.00 0.13 0.62 0.00 0.66 0.76
-1.4: 1.41 0.03 0.01 0.00 0.13 0.64 0.00 0.65 0.76
-1.2: 1.19 0.02 0.01 0.00 0.12 0.55 0.00 0.55 0.64
-1.0: 1.35 0.02 0.01 0.00 0.15 0.63 0.00 0.67 0.68
-0.8: 1.37 0.02 0.01 0.00 0.16 0.64 0.00 0.70 0.67
-0.6: 1.19 0.02 0.00 0.00 0.17 0.56 0.00 0.58 0.61
-0.4: 0.94 0.03 0.00 0.00 0.14 0.44 0.00 0.47 0.46
-0.2: 0.65 0.08 0.00 0.00 0.06 0.30 0.00 0.52 0.13
0.0: 0.26 0.05 0.00 0.00 0.02 0.12 0.00 0.25 0.02
0.2: 0.01 0.00 0.00 0.00 0.00 0.00 0.00 0.01 0.00
1.0: 0.05 0.00 0.00 0.00 0.00 0.03 0.00 0.02 0.02
1.2: 0.15 0.00 0.00 0.00 0.00 0.09 0.00 0.08 0.08
1.4: 0.31 0.00 0.00 0.00 0.01 0.18 0.01 0.15 0.15
1.6: 0.22 0.00 0.00 0.00 0.00 0.13 0.00 0.11 0.11
1.8: 0.10 0.00 0.00 0.00 0.00 0.06 0.00 0.05 0.05
2.0: 0.01 0.00 0.00 0.00 0.00 0.00 0.00 0.00 0.00
2.4: 0.03 0.02 0.00 0.00 0.00 0.00 0.00 0.00 0.03
2.6: 0.19 0.13 0.00 0.00 0.00 0.00 0.00 0.00 0.19
2.8: 0.41 0.30 0.00 0.00 0.00 0.01 0.01 0.00 0.41
3.0: 0.52 0.39 0.00 0.00 0.00 0.01 0.00 0.00 0.51
3.2: 0.26 0.17 0.00 0.00 0.00 0.01 0.00 0.02 0.24
3.4: 0.57 0.32 0.01 0.01 0.00 0.04 0.01 0.08 0.49
3.6: 0.41 0.17 0.02 0.01 0.00 0.04 0.01 0.12 0.30
3.8: 0.42 0.01 0.02 0.03 0.00 0.06 0.02 0.29 0.13
4.0: 0.66 0.01 0.06 0.05 0.01 0.08 0.03 0.37 0.29
4.2: 0.62 0.01 0.05 0.05 0.01 0.08 0.03 0.32 0.30
4.4: 0.30 0.00 0.04 0.02 0.00 0.03 0.01 0.16 0.14
4.6: 0.34 0.00 0.07 0.01 0.00 0.02 0.02 0.16 0.18
4.8: 0.65 0.01 0.13 0.01 0.01 0.03 0.03 0.29 0.36
5.0: 0.81 0.01 0.17 0.01 0.01 0.05 0.04 0.42 0.39
5.2: 0.56 0.01 0.09 0.01 0.01 0.04 0.03 0.26 0.30
5.4: 0.90 0.01 0.18 0.01 0.01 0.05 0.05 0.45 0.45
5.6: 0.85 0.00 0.18 0.00 0.01 0.05 0.05 0.43 0.42

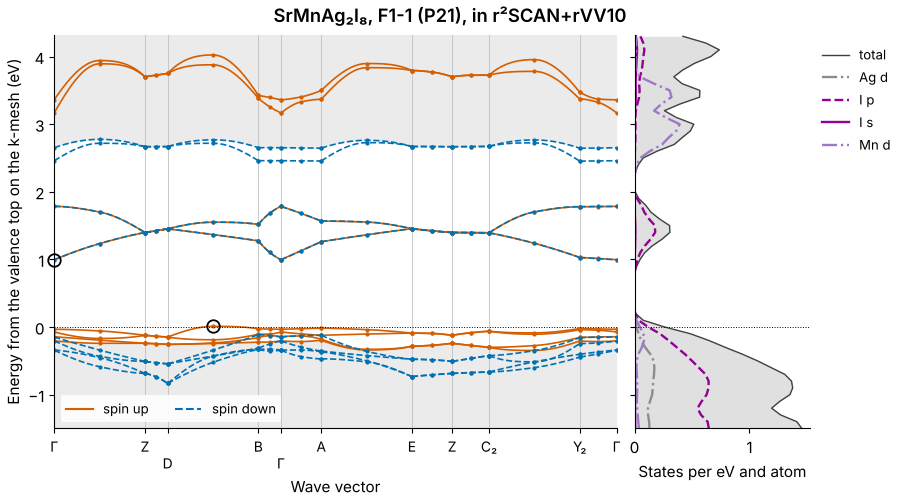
Bands and density of states of F1-1, in its cell of 24 atoms. The gap is 0.98 eV and indirect. The valence top lies between D and B with most weight on I p, and the conduction bottom at Γ with most on I p. Dots are calculated levels and lines join them in order of energy; only 8 bands round the valence top were kept for each spin, and any others lie in the grey areas. Rings mark the band edges.

F1-5, an ordering of polymorph F1, has 48 atoms in the cell that was calculated.
Relaxed:
P1; a 8.791, b 12.077, c 18.144, α 100.2, β 90.2, γ 111.3
Sr 0.523 0.723 0.267
Sr 0.787 0.746 0.932
Sr 0.022 0.725 0.262
Sr 0.283 0.747 0.932
Mn 0.535 0.740 0.692
Mn 0.277 0.732 0.498
Mn 0.031 0.741 0.692
Mn 0.747 0.130 0.059
Ag 0.773 0.719 0.497
Ag 0.637 0.377 0.143
Ag 0.243 0.122 0.073
Ag 0.205 0.037 0.353
Ag 0.636 0.430 0.841
Ag 0.142 0.361 0.135
Ag 0.684 0.041 0.353
Ag 0.138 0.430 0.842
I 0.422 0.522 0.940
I 0.713 0.612 0.127
I 0.556 0.253 0.530
I 0.609 0.891 0.062
I 0.703 0.576 0.345
I 0.594 0.883 0.454
I 0.220 0.272 0.388
I 0.885 0.952 0.259
I 0.444 0.587 0.549
I 0.853 0.882 0.650
I 0.285 0.225 0.657
I 0.339 0.280 0.217
I 0.705 0.585 0.736
I 0.602 0.884 0.842
I 0.536 0.206 0.994
I 0.417 0.198 0.792
I 0.920 0.519 0.939
I 0.216 0.602 0.130
I 0.067 0.246 0.525
I 0.099 0.874 0.063
I 0.196 0.580 0.351
I 0.111 0.885 0.455
I 0.722 0.279 0.400
I 0.389 0.950 0.251
I 0.971 0.586 0.550
I 0.355 0.884 0.648
I 0.785 0.227 0.662
I 0.829 0.264 0.202
I 0.208 0.590 0.741
I 0.102 0.885 0.842
I 0.028 0.196 0.988
I 0.920 0.198 0.793
Sr has 7 I at 3.25–3.67 Å; Mn has 4 or 6 I at 2.71–3.03 Å; Ag has 4 or 6 I at 2.74–3.13 Å; I–I contacts of 2.79–3.17 Å.
By those neighbours, the Sr polyhedra share faces with one another and form chains; the Mn polyhedra share edges with one another and form isolated groups and chains; the Ag polyhedra share corners and edges with one another and form chains. All the bonds between cations and anions together form isolated groups and sheets.
Volume 36.70 Å³/atom. Energy +10.5 meV/atom above DFT's lowest, where the learned potential had +11.7 above its own lowest of these.
On the final k-mesh, 3×2×2, the largest force is 0.058 eV/Å.
The gap is 0.45 eV, and direct.
The valence top lies at k = (0.000, 0.000, 0.000) in the calculated cell's axes in the up spin, and is 63% I p, 26% Ag d and 11% Mn d. Its inverse masses along x, y and z are 1.82, 0.03 and 0.01 per electron mass.
The conduction bottom lies at k = (0.000, 0.000, 0.000) in the calculated cell's axes in the up spin, and is 86% I p, 6% I s and 4% Ag d. Its inverse masses along x, y and z are 0.43, 0.30 and 3.31 per electron mass.
The net moment's size is 20.00 μB for the 48 atoms, with Mn 4.27 to 4.34 and I 0.00 to 0.07 in the atoms' spheres.
The relaxation and the bands in r²SCAN+rVV10 took 313.12 CPU core-hours.

F1-SQS, a special quasirandom structure of polymorph F1, has 48 atoms in the cell that was calculated.
Relaxed:
P1; a 8.755, b 12.140, c 18.395, α 99.0, β 90.4, γ 111.0
Sr 0.522 0.713 0.268
Sr 0.798 0.771 0.932
Sr 0.012 0.711 0.264
Sr 0.290 0.762 0.924
Mn 0.631 0.453 0.846
Mn 0.064 0.764 0.690
Mn 0.117 0.395 0.211
Mn 0.705 0.075 0.981
Ag 0.770 0.717 0.512
Ag 0.560 0.780 0.629
Ag 0.630 0.406 0.204
Ag 0.231 0.105 0.047
Ag 0.187 0.016 0.352
Ag 0.279 0.721 0.520
Ag 0.684 0.020 0.351
Ag 0.134 0.451 0.838
I 0.427 0.531 0.939
I 0.705 0.601 0.130
I 0.583 0.243 0.525
I 0.604 0.892 0.060
I 0.690 0.557 0.347
I 0.590 0.857 0.446
I 0.227 0.250 0.394
I 0.881 0.938 0.253
I 0.444 0.555 0.543
I 0.895 0.907 0.653
I 0.306 0.243 0.661
I 0.294 0.250 0.201
I 0.708 0.608 0.754
I 0.619 0.922 0.848
I 0.539 0.224 0.995
I 0.446 0.222 0.798
I 0.910 0.527 0.938
I 0.199 0.575 0.131
I 0.075 0.236 0.528
I 0.101 0.866 0.061
I 0.183 0.546 0.343
I 0.093 0.847 0.443
I 0.726 0.256 0.390
I 0.378 0.931 0.250
I 0.958 0.584 0.565
I 0.365 0.919 0.653
I 0.811 0.231 0.660
I 0.800 0.248 0.206
I 0.231 0.622 0.749
I 0.112 0.908 0.844
I 0.026 0.210 0.987
I 0.945 0.215 0.796
Sr has 7 I at 3.24–3.57 Å; Mn has 4 or 6 I at 2.63–3.34 Å; Ag has 3 to 6 I at 2.73–3.27 Å; I–I contacts of 2.80–3.13 Å.
By those neighbours, the Sr polyhedra share faces with one another and form chains; the Mn polyhedra share corners with one another and form isolated groups; the Ag polyhedra share corners and edges with one another and form isolated groups and chains. All the bonds between cations and anions together form isolated groups and sheets.
Volume 37.47 Å³/atom. Energy +35.7 meV/atom above DFT's lowest, where the learned potential had +42.2 above its own lowest of these.
On the final k-mesh, 3×2×2, the largest force is 0.051 eV/Å.
The gap is 0.03 eV, and the smallest direct one 0.07 eV.
The valence top lies at k = (0.000, 0.500, 0.500) in the calculated cell's axes in the up spin, and is 66% I p and 32% Ag d. Its inverse masses along x, y and z are 2.13, 0.02 and 0.10 per electron mass.
The conduction bottom lies at k = (0.000, 0.000, 0.000) in the calculated cell's axes in the down spin, and is 85% I p, 7% Ag d and 4% I s. Its inverse masses along x, y and z are 0.17, 0.30 and 2.42 per electron mass.
The net moment's size is 19.94 μB for the 48 atoms, with Mn 4.25 to 4.32 and I 0.00 to 0.06 in the atoms' spheres.
The relaxation and the bands in r²SCAN+rVV10 took 192.45 CPU core-hours.

F2-1, one ordering of polymorph F2, has 24 atoms in the cell that was calculated.
Its relaxation, from the learned potential's structure, with the volume in Å³/atom, the pressure in GPa, the largest force in eV/Å and the energy in meV/atom above the last step's:
35.388 +0.60 0.172 +10.46
36.100 +0.27 0.170 +9.70
36.013 +0.09 0.072 +7.60
35.894 +0.05 0.061 +7.33
36.007 -0.01 0.022 +7.14
36.007 -0.07 0.109 +1.00
35.291 +0.29 0.120 +1.69
35.954 -0.02 0.048 +0.06
35.931 +0.01 0.045 +0.04
35.966 -0.01 0.012 0.00
Relaxed:
P1; a 4.417, b 11.147, c 17.660, α 83.3, β 89.8, γ 88.4
Sr 0.694 0.763 0.750
Sr 0.197 0.736 0.055
Mn 0.201 0.766 0.506
Mn 0.709 0.751 0.307
Ag 0.178 0.373 0.846
Ag 0.451 0.118 0.872
Ag 0.554 0.134 0.633
Ag 0.750 0.439 0.211
I 0.710 0.520 0.056
I 0.202 0.614 0.869
I 0.273 0.252 0.418
I 0.679 0.883 0.933
I 0.204 0.623 0.647
I 0.684 0.919 0.553
I 0.046 0.284 0.566
I 0.181 0.989 0.745
I 0.706 0.614 0.452
I 0.189 0.898 0.356
I 0.599 0.209 0.272
I 0.681 0.300 0.760
I 0.211 0.586 0.259
I 0.694 0.873 0.161
I 0.001 0.206 0.974
I 0.270 0.205 0.124
Sr has 8 I at 3.26–3.79 Å; Mn has 6 I at 2.78–3.09 Å; Ag has 4 or 5 I at 2.76–3.27 Å; I–I contacts of 2.86–3.03 Å.
By those neighbours, the Sr polyhedra share edges and faces with one another and form chains; the Mn polyhedra share edges with one another and form chains; the Ag polyhedra share corners and edges with one another and form chains. All the bonds between cations and anions together form isolated groups and a three-dimensional network.

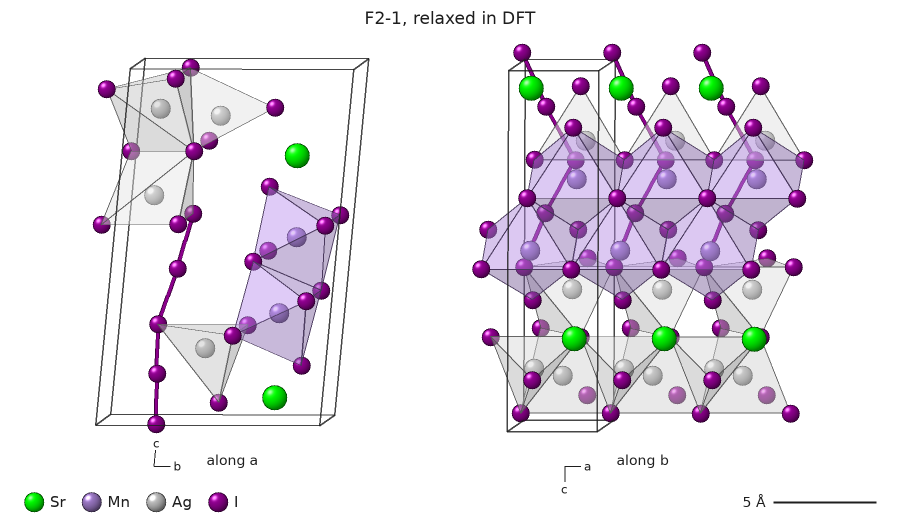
F2-1, relaxed in DFT, seen along a (left) and along b (right), with its conventional cell outlined. Polyhedra are drawn round Mn and Ag, and the bonds of Sr are left out.

Volume 35.97 Å³/atom. Energy 0.0 meV/atom above DFT's lowest, where the learned potential had +1.7 above its own lowest of these.
On the final k-mesh, 5×2×2, the largest force is 0.009 eV/Å.
The gap is 1.01 eV, and the smallest direct one 1.03 eV.
The valence top lies at Z in the up spin, and is 68% I p, 18% Mn d and 13% Ag d. Its inverse masses along x, y and z are 0.46, 0.57 and 1.74 per electron mass.
The conduction bottom lies at Γ in the up spin, and is 84% I p, 8% I s and 4% Ag d. Its inverse masses along x, y and z are 0.36, 0.35 and 4.89 per electron mass.
The net moment's size is 10.00 μB for the 24 atoms, with Mn 4.33 and I 0.00 to 0.07 in the atoms' spheres.
The relaxation and the bands in r²SCAN+rVV10 took 85 CPU core-hours.
The bands nearest the valence top, in eV from it, for the up spin:
Γ: -0.53 -0.45 -0.38 -0.34 -0.27 -0.18 -0.16 -0.02 1.01 2.03 2.99 3.22 3.60 3.67 3.82 4.08
X: -0.81 -0.73 -0.68 -0.60 -0.55 -0.30 -0.25 -0.17 1.12 1.72 3.09 3.46 3.58 3.97 4.23 4.66
Y: -0.55 -0.48 -0.41 -0.36 -0.28 -0.27 -0.17 -0.09 1.33 1.75 3.09 3.27 3.56 3.64 3.84 4.11
Z: -0.51 -0.49 -0.40 -0.36 -0.28 -0.24 -0.18 0.00 1.03 2.04 3.11 3.42 3.69 3.73 3.79 4.01
R: -0.87 -0.79 -0.63 -0.56 -0.48 -0.33 -0.25 -0.21 1.26 1.73 3.24 3.43 3.60 3.85 4.11 4.41
T: -0.52 -0.46 -0.40 -0.39 -0.35 -0.25 -0.19 -0.10 1.32 1.79 3.10 3.46 3.71 3.79 3.82 3.99
U: -0.75 -0.64 -0.60 -0.55 -0.49 -0.35 -0.23 -0.17 1.12 1.71 3.26 3.43 3.62 3.86 4.13 4.37
V: -0.91 -0.76 -0.70 -0.64 -0.53 -0.32 -0.29 -0.19 1.26 1.73 3.08 3.49 3.53 3.94 4.22 4.60
0.1 of the way from Γ to X: -0.51 -0.47 -0.42 -0.39 -0.29 -0.16 -0.15 -0.03 1.02 2.03 3.05 3.26 3.62 3.70 3.87 4.12
0.2 of the way from Γ to X: -0.58 -0.50 -0.48 -0.44 -0.32 -0.17 -0.13 -0.04 1.04 2.02 3.23 3.38 3.68 3.78 4.00 4.23
0.3 of the way from Γ to X: -0.63 -0.53 -0.52 -0.45 -0.33 -0.18 -0.13 -0.07 1.08 2.00 3.46 3.53 3.73 3.90 4.17 4.36
0.4 of the way from Γ to X: -0.64 -0.58 -0.54 -0.43 -0.33 -0.20 -0.15 -0.09 1.13 1.96 3.59 3.69 3.79 4.02 4.15 4.37
0.5 of the way from Γ to X: -0.67 -0.64 -0.56 -0.41 -0.33 -0.25 -0.18 -0.12 1.16 1.91 3.58 3.68 3.86 4.03 4.18 4.42
0.6 of the way from Γ to X: -0.70 -0.67 -0.58 -0.43 -0.37 -0.28 -0.21 -0.14 1.17 1.86 3.46 3.61 3.82 4.01 4.33 4.42
0.7 of the way from Γ to X: -0.76 -0.67 -0.61 -0.47 -0.44 -0.29 -0.23 -0.16 1.17 1.81 3.30 3.55 3.74 3.99 4.34 4.52
0.8 of the way from Γ to X: -0.81 -0.67 -0.63 -0.55 -0.50 -0.29 -0.24 -0.17 1.15 1.76 3.19 3.50 3.66 3.98 4.29 4.61
0.9 of the way from Γ to X: -0.83 -0.71 -0.65 -0.60 -0.54 -0.30 -0.25 -0.17 1.13 1.73 3.12 3.47 3.60 3.98 4.25 4.65
0.1 of the way from Y to Γ: -0.54 -0.47 -0.41 -0.36 -0.28 -0.27 -0.17 -0.09 1.32 1.76 3.09 3.27 3.57 3.64 3.84 4.11
0.2 of the way from Y to Γ: -0.54 -0.46 -0.41 -0.36 -0.28 -0.26 -0.17 -0.08 1.29 1.79 3.08 3.26 3.57 3.65 3.84 4.11
0.3 of the way from Y to Γ: -0.53 -0.45 -0.41 -0.36 -0.27 -0.25 -0.17 -0.07 1.24 1.83 3.07 3.25 3.57 3.65 3.84 4.10
0.4 of the way from Y to Γ: -0.53 -0.44 -0.40 -0.36 -0.27 -0.24 -0.16 -0.07 1.19 1.87 3.06 3.25 3.58 3.65 3.84 4.10
0.5 of the way from Y to Γ: -0.53 -0.44 -0.39 -0.36 -0.27 -0.23 -0.16 -0.06 1.15 1.92 3.04 3.24 3.58 3.66 3.84 4.10
0.6 of the way from Y to Γ: -0.53 -0.44 -0.39 -0.36 -0.27 -0.21 -0.16 -0.05 1.10 1.96 3.02 3.23 3.59 3.66 3.83 4.09
0.7 of the way from Y to Γ: -0.53 -0.44 -0.38 -0.35 -0.27 -0.20 -0.16 -0.04 1.06 1.99 3.01 3.23 3.59 3.67 3.83 4.09
0.8 of the way from Y to Γ: -0.53 -0.45 -0.38 -0.35 -0.27 -0.19 -0.16 -0.03 1.03 2.01 3.00 3.22 3.59 3.67 3.83 4.09
0.9 of the way from Y to Γ: -0.53 -0.45 -0.38 -0.35 -0.27 -0.18 -0.16 -0.03 1.01 2.03 2.99 3.22 3.60 3.67 3.83 4.08
0.1 of the way from Γ to Z: -0.53 -0.44 -0.38 -0.34 -0.26 -0.19 -0.15 -0.03 1.01 2.03 2.99 3.22 3.60 3.67 3.82 4.08
0.2 of the way from Γ to Z: -0.53 -0.44 -0.38 -0.34 -0.26 -0.21 -0.13 -0.03 1.01 2.03 3.01 3.22 3.60 3.68 3.82 4.07
0.3 of the way from Γ to Z: -0.53 -0.43 -0.39 -0.35 -0.26 -0.23 -0.12 -0.04 1.01 2.03 3.04 3.23 3.60 3.70 3.82 4.06
0.4 of the way from Γ to Z: -0.53 -0.43 -0.40 -0.34 -0.27 -0.24 -0.12 -0.04 1.02 2.03 3.07 3.25 3.60 3.71 3.81 4.04
0.5 of the way from Γ to Z: -0.52 -0.44 -0.40 -0.34 -0.29 -0.24 -0.13 -0.03 1.02 2.03 3.09 3.28 3.60 3.72 3.81 4.03
0.6 of the way from Γ to Z: -0.52 -0.45 -0.40 -0.33 -0.31 -0.24 -0.15 -0.02 1.03 2.04 3.10 3.32 3.62 3.72 3.81 4.01
0.7 of the way from Γ to Z: -0.52 -0.46 -0.40 -0.33 -0.31 -0.24 -0.16 -0.01 1.03 2.04 3.11 3.36 3.63 3.72 3.81 4.01
0.8 of the way from Γ to Z: -0.52 -0.47 -0.40 -0.35 -0.30 -0.24 -0.17 -0.01 1.03 2.04 3.11 3.39 3.66 3.72 3.80 4.01
0.9 of the way from Γ to Z: -0.51 -0.48 -0.40 -0.35 -0.29 -0.24 -0.18 0.00 1.03 2.04 3.11 3.41 3.68 3.73 3.79 4.01
0.1 of the way from R to Γ: -0.87 -0.77 -0.61 -0.57 -0.48 -0.34 -0.27 -0.19 1.26 1.73 3.26 3.44 3.61 3.87 4.13 4.43
0.2 of the way from R to Γ: -0.81 -0.73 -0.58 -0.56 -0.48 -0.35 -0.28 -0.15 1.25 1.74 3.31 3.48 3.65 3.92 4.18 4.47
0.3 of the way from R to Γ: -0.76 -0.69 -0.57 -0.52 -0.48 -0.36 -0.26 -0.12 1.25 1.76 3.40 3.53 3.72 3.99 4.24 4.47
0.4 of the way from R to Γ: -0.74 -0.64 -0.55 -0.48 -0.43 -0.35 -0.22 -0.10 1.24 1.80 3.51 3.60 3.78 4.05 4.30 4.42
0.5 of the way from R to Γ: -0.74 -0.59 -0.54 -0.45 -0.35 -0.33 -0.19 -0.10 1.22 1.86 3.58 3.70 3.80 4.08 4.25 4.36
0.6 of the way from R to Γ: -0.69 -0.57 -0.52 -0.41 -0.34 -0.24 -0.19 -0.08 1.17 1.92 3.58 3.70 3.80 4.06 4.14 4.32
0.7 of the way from R to Γ: -0.60 -0.57 -0.50 -0.41 -0.33 -0.21 -0.17 -0.06 1.11 1.97 3.47 3.57 3.70 3.93 4.14 4.31
0.8 of the way from R to Γ: -0.58 -0.51 -0.48 -0.42 -0.32 -0.20 -0.14 -0.04 1.06 2.01 3.25 3.40 3.66 3.79 3.99 4.21
0.9 of the way from R to Γ: -0.52 -0.47 -0.41 -0.39 -0.29 -0.18 -0.14 -0.03 1.02 2.03 3.06 3.27 3.62 3.70 3.87 4.12
0.1 of the way from Γ to T: -0.53 -0.44 -0.38 -0.34 -0.27 -0.20 -0.14 -0.03 1.02 2.03 2.99 3.22 3.60 3.67 3.82 4.08
0.2 of the way from Γ to T: -0.53 -0.44 -0.39 -0.34 -0.27 -0.22 -0.13 -0.04 1.04 2.01 3.01 3.23 3.60 3.68 3.82 4.07
0.3 of the way from Γ to T: -0.54 -0.43 -0.41 -0.35 -0.27 -0.23 -0.12 -0.05 1.07 1.99 3.04 3.26 3.60 3.69 3.82 4.05
0.4 of the way from Γ to T: -0.54 -0.44 -0.41 -0.35 -0.28 -0.24 -0.13 -0.07 1.11 1.96 3.06 3.30 3.60 3.69 3.82 4.04
0.5 of the way from Γ to T: -0.54 -0.45 -0.41 -0.36 -0.29 -0.25 -0.15 -0.07 1.16 1.92 3.08 3.35 3.61 3.71 3.82 4.02
0.6 of the way from Γ to T: -0.55 -0.46 -0.40 -0.37 -0.30 -0.25 -0.17 -0.07 1.21 1.88 3.09 3.40 3.62 3.72 3.82 4.01
0.7 of the way from Γ to T: -0.55 -0.46 -0.40 -0.37 -0.31 -0.25 -0.19 -0.08 1.25 1.85 3.10 3.43 3.65 3.73 3.82 4.00
0.8 of the way from Γ to T: -0.54 -0.46 -0.40 -0.38 -0.33 -0.25 -0.19 -0.09 1.29 1.82 3.10 3.45 3.68 3.76 3.82 4.00
0.9 of the way from Γ to T: -0.53 -0.46 -0.40 -0.38 -0.35 -0.25 -0.19 -0.09 1.31 1.80 3.10 3.46 3.70 3.78 3.82 3.99
0.1 of the way from U to Γ: -0.76 -0.64 -0.61 -0.55 -0.49 -0.35 -0.23 -0.17 1.12 1.72 3.28 3.45 3.62 3.88 4.16 4.39
0.2 of the way from U to Γ: -0.78 -0.63 -0.61 -0.54 -0.49 -0.35 -0.22 -0.16 1.14 1.76 3.33 3.48 3.65 3.95 4.23 4.43
0.3 of the way from U to Γ: -0.80 -0.66 -0.58 -0.51 -0.46 -0.34 -0.21 -0.15 1.16 1.81 3.42 3.52 3.71 4.03 4.29 4.44
0.4 of the way from U to Γ: -0.78 -0.67 -0.57 -0.47 -0.39 -0.31 -0.20 -0.15 1.17 1.86 3.52 3.59 3.77 4.10 4.30 4.39
0.5 of the way from U to Γ: -0.73 -0.65 -0.57 -0.44 -0.34 -0.28 -0.18 -0.14 1.16 1.92 3.59 3.69 3.81 4.11 4.24 4.35
0.6 of the way from U to Γ: -0.68 -0.61 -0.55 -0.41 -0.33 -0.22 -0.17 -0.12 1.13 1.96 3.60 3.68 3.80 4.07 4.14 4.33
0.7 of the way from U to Γ: -0.63 -0.56 -0.52 -0.41 -0.33 -0.20 -0.15 -0.08 1.08 2.00 3.50 3.53 3.70 3.93 4.15 4.32
0.8 of the way from U to Γ: -0.58 -0.51 -0.48 -0.42 -0.32 -0.19 -0.13 -0.05 1.04 2.02 3.25 3.38 3.66 3.79 4.00 4.21
0.9 of the way from U to Γ: -0.51 -0.47 -0.41 -0.39 -0.30 -0.17 -0.14 -0.03 1.02 2.03 3.06 3.26 3.62 3.70 3.87 4.12
0.1 of the way from Γ to V: -0.52 -0.47 -0.41 -0.39 -0.29 -0.16 -0.15 -0.03 1.02 2.03 3.06 3.26 3.62 3.69 3.87 4.12
0.2 of the way from Γ to V: -0.59 -0.50 -0.47 -0.44 -0.31 -0.18 -0.14 -0.03 1.05 2.01 3.24 3.38 3.68 3.77 4.00 4.23
0.3 of the way from Γ to V: -0.58 -0.54 -0.51 -0.45 -0.32 -0.21 -0.14 -0.04 1.11 1.97 3.46 3.54 3.73 3.90 4.16 4.33
0.4 of the way from Γ to V: -0.63 -0.58 -0.52 -0.42 -0.32 -0.25 -0.16 -0.06 1.17 1.92 3.58 3.70 3.80 4.04 4.10 4.35
0.5 of the way from Γ to V: -0.69 -0.63 -0.55 -0.41 -0.32 -0.29 -0.19 -0.07 1.21 1.86 3.57 3.70 3.85 4.01 4.19 4.40
0.6 of the way from Γ to V: -0.75 -0.69 -0.58 -0.44 -0.38 -0.32 -0.22 -0.09 1.24 1.81 3.45 3.62 3.80 4.01 4.33 4.42
0.7 of the way from Γ to V: -0.79 -0.75 -0.62 -0.50 -0.45 -0.33 -0.24 -0.12 1.25 1.77 3.30 3.55 3.72 3.98 4.33 4.53
0.8 of the way from Γ to V: -0.84 -0.77 -0.65 -0.57 -0.51 -0.34 -0.25 -0.15 1.26 1.74 3.18 3.51 3.63 3.96 4.28 4.61
0.9 of the way from Γ to V: -0.90 -0.76 -0.69 -0.62 -0.53 -0.34 -0.27 -0.18 1.26 1.73 3.10 3.49 3.56 3.95 4.24 4.61
The bands nearest the valence top, in eV from it, for the down spin:
Γ: -0.68 -0.65 -0.64 -0.52 -0.49 -0.32 -0.17 -0.11 1.01 2.03 2.25 2.47 2.63 2.74 2.86 2.92
X: -1.05 -0.96 -0.87 -0.86 -0.69 -0.66 -0.55 -0.36 1.12 1.72 2.46 2.50 2.67 2.81 2.84 2.88
Y: -0.69 -0.66 -0.62 -0.50 -0.45 -0.40 -0.27 -0.11 1.33 1.75 2.25 2.47 2.63 2.75 2.86 2.92
Z: -0.70 -0.65 -0.58 -0.52 -0.49 -0.38 -0.25 -0.22 1.03 2.04 2.25 2.47 2.63 2.73 2.86 2.90
R: -1.04 -0.99 -0.90 -0.86 -0.76 -0.65 -0.58 -0.38 1.26 1.73 2.45 2.50 2.70 2.81 2.83 2.88
T: -0.72 -0.65 -0.60 -0.51 -0.49 -0.42 -0.28 -0.26 1.32 1.79 2.25 2.47 2.63 2.75 2.86 2.90
U: -1.02 -1.00 -0.91 -0.74 -0.67 -0.60 -0.54 -0.35 1.12 1.71 2.46 2.50 2.70 2.81 2.83 2.88
V: -1.09 -0.98 -0.94 -0.84 -0.80 -0.72 -0.55 -0.39 1.26 1.73 2.46 2.50 2.66 2.81 2.84 2.88
0.1 of the way from Γ to X: -0.70 -0.66 -0.63 -0.53 -0.48 -0.35 -0.18 -0.12 1.02 2.03 2.28 2.50 2.62 2.74 2.85 2.92
0.2 of the way from Γ to X: -0.71 -0.69 -0.62 -0.55 -0.49 -0.41 -0.20 -0.13 1.04 2.02 2.37 2.56 2.61 2.72 2.84 2.91
0.3 of the way from Γ to X: -0.74 -0.70 -0.64 -0.59 -0.51 -0.45 -0.24 -0.16 1.08 2.00 2.46 2.58 2.65 2.71 2.83 2.89
0.4 of the way from Γ to X: -0.78 -0.74 -0.70 -0.61 -0.55 -0.47 -0.28 -0.20 1.13 1.96 2.53 2.58 2.65 2.75 2.83 2.87
0.5 of the way from Γ to X: -0.86 -0.78 -0.76 -0.64 -0.59 -0.50 -0.33 -0.25 1.16 1.92 2.53 2.60 2.65 2.80 2.83 2.87
0.6 of the way from Γ to X: -0.95 -0.84 -0.79 -0.70 -0.63 -0.53 -0.39 -0.29 1.17 1.86 2.51 2.57 2.69 2.82 2.83 2.88
0.7 of the way from Γ to X: -1.00 -0.90 -0.82 -0.76 -0.66 -0.56 -0.45 -0.32 1.17 1.81 2.49 2.54 2.72 2.81 2.84 2.88
0.8 of the way from Γ to X: -1.03 -0.94 -0.85 -0.81 -0.67 -0.61 -0.50 -0.34 1.15 1.76 2.48 2.52 2.71 2.81 2.84 2.88
0.9 of the way from Γ to X: -1.04 -0.96 -0.87 -0.84 -0.68 -0.65 -0.54 -0.35 1.13 1.73 2.47 2.51 2.68 2.81 2.84 2.88
0.1 of the way from Y to Γ: -0.69 -0.66 -0.62 -0.50 -0.45 -0.39 -0.27 -0.11 1.32 1.76 2.25 2.47 2.63 2.75 2.86 2.92
0.2 of the way from Y to Γ: -0.68 -0.66 -0.62 -0.51 -0.46 -0.38 -0.27 -0.11 1.29 1.79 2.25 2.47 2.63 2.75 2.86 2.92
0.3 of the way from Y to Γ: -0.68 -0.66 -0.62 -0.51 -0.46 -0.36 -0.26 -0.11 1.24 1.83 2.25 2.47 2.63 2.75 2.86 2.92
0.4 of the way from Y to Γ: -0.68 -0.66 -0.62 -0.52 -0.47 -0.35 -0.25 -0.11 1.19 1.87 2.25 2.47 2.63 2.75 2.86 2.92
0.5 of the way from Y to Γ: -0.68 -0.65 -0.62 -0.52 -0.47 -0.34 -0.23 -0.11 1.15 1.92 2.25 2.47 2.63 2.75 2.86 2.92
0.6 of the way from Y to Γ: -0.68 -0.65 -0.62 -0.52 -0.48 -0.33 -0.21 -0.11 1.10 1.96 2.25 2.47 2.63 2.75 2.86 2.92
0.7 of the way from Y to Γ: -0.68 -0.65 -0.63 -0.52 -0.48 -0.33 -0.20 -0.11 1.06 1.99 2.25 2.47 2.63 2.75 2.86 2.92
0.8 of the way from Y to Γ: -0.68 -0.65 -0.63 -0.52 -0.48 -0.33 -0.18 -0.11 1.03 2.01 2.25 2.47 2.63 2.74 2.86 2.92
0.9 of the way from Y to Γ: -0.68 -0.65 -0.64 -0.52 -0.49 -0.32 -0.17 -0.11 1.01 2.03 2.25 2.47 2.63 2.74 2.86 2.92
0.1 of the way from Γ to Z: -0.68 -0.66 -0.63 -0.52 -0.48 -0.32 -0.17 -0.12 1.01 2.03 2.25 2.47 2.63 2.74 2.86 2.92
0.2 of the way from Γ to Z: -0.68 -0.66 -0.62 -0.52 -0.48 -0.33 -0.18 -0.12 1.01 2.03 2.25 2.47 2.63 2.74 2.86 2.92
0.3 of the way from Γ to Z: -0.69 -0.67 -0.61 -0.52 -0.48 -0.33 -0.20 -0.13 1.01 2.03 2.25 2.47 2.63 2.74 2.86 2.92
0.4 of the way from Γ to Z: -0.69 -0.67 -0.60 -0.53 -0.47 -0.34 -0.23 -0.14 1.02 2.03 2.25 2.47 2.63 2.74 2.86 2.91
0.5 of the way from Γ to Z: -0.70 -0.67 -0.59 -0.54 -0.46 -0.34 -0.26 -0.15 1.02 2.03 2.25 2.47 2.63 2.74 2.86 2.91
0.6 of the way from Γ to Z: -0.70 -0.66 -0.58 -0.55 -0.46 -0.35 -0.28 -0.16 1.02 2.04 2.25 2.47 2.63 2.74 2.86 2.91
0.7 of the way from Γ to Z: -0.70 -0.66 -0.57 -0.55 -0.46 -0.35 -0.29 -0.18 1.03 2.04 2.25 2.47 2.63 2.74 2.86 2.91
0.8 of the way from Γ to Z: -0.70 -0.66 -0.58 -0.54 -0.47 -0.36 -0.28 -0.20 1.03 2.04 2.25 2.47 2.63 2.74 2.86 2.91
0.9 of the way from Γ to Z: -0.70 -0.65 -0.58 -0.53 -0.48 -0.37 -0.26 -0.21 1.03 2.04 2.25 2.47 2.63 2.73 2.86 2.90
0.1 of the way from R to Γ: -1.05 -0.96 -0.89 -0.86 -0.75 -0.64 -0.56 -0.39 1.26 1.73 2.46 2.50 2.70 2.81 2.83 2.88
0.2 of the way from R to Γ: -1.01 -0.94 -0.89 -0.80 -0.72 -0.60 -0.53 -0.40 1.26 1.74 2.47 2.52 2.71 2.81 2.83 2.88
0.3 of the way from R to Γ: -0.96 -0.91 -0.85 -0.73 -0.68 -0.56 -0.49 -0.38 1.25 1.76 2.49 2.54 2.71 2.81 2.83 2.88
0.4 of the way from R to Γ: -0.93 -0.86 -0.80 -0.70 -0.63 -0.53 -0.43 -0.34 1.24 1.81 2.51 2.56 2.69 2.80 2.83 2.88
0.5 of the way from R to Γ: -0.87 -0.80 -0.76 -0.66 -0.58 -0.49 -0.35 -0.29 1.22 1.86 2.53 2.59 2.65 2.79 2.82 2.87
0.6 of the way from R to Γ: -0.81 -0.75 -0.70 -0.62 -0.53 -0.45 -0.28 -0.24 1.17 1.92 2.53 2.58 2.65 2.75 2.83 2.88
0.7 of the way from R to Γ: -0.77 -0.70 -0.63 -0.60 -0.49 -0.43 -0.24 -0.19 1.11 1.97 2.46 2.58 2.65 2.71 2.83 2.89
0.8 of the way from R to Γ: -0.73 -0.67 -0.64 -0.55 -0.47 -0.41 -0.20 -0.15 1.06 2.01 2.37 2.56 2.61 2.72 2.84 2.91
0.9 of the way from R to Γ: -0.69 -0.67 -0.63 -0.52 -0.48 -0.36 -0.18 -0.12 1.02 2.03 2.28 2.50 2.62 2.74 2.85 2.92
0.1 of the way from Γ to T: -0.68 -0.66 -0.63 -0.52 -0.48 -0.33 -0.18 -0.11 1.02 2.03 2.25 2.47 2.63 2.74 2.86 2.92
0.2 of the way from Γ to T: -0.70 -0.66 -0.62 -0.51 -0.48 -0.33 -0.21 -0.12 1.04 2.01 2.25 2.47 2.63 2.74 2.86 2.92
0.3 of the way from Γ to T: -0.70 -0.66 -0.62 -0.52 -0.47 -0.34 -0.24 -0.13 1.07 1.99 2.25 2.47 2.63 2.75 2.86 2.92
0.4 of the way from Γ to T: -0.70 -0.65 -0.61 -0.53 -0.46 -0.35 -0.27 -0.14 1.11 1.96 2.25 2.47 2.63 2.75 2.86 2.91
0.5 of the way from Γ to T: -0.69 -0.64 -0.61 -0.54 -0.45 -0.37 -0.28 -0.17 1.16 1.92 2.25 2.47 2.63 2.75 2.86 2.91
0.6 of the way from Γ to T: -0.70 -0.63 -0.60 -0.56 -0.46 -0.38 -0.29 -0.19 1.21 1.89 2.25 2.47 2.63 2.75 2.86 2.91
0.7 of the way from Γ to T: -0.71 -0.64 -0.58 -0.57 -0.47 -0.39 -0.29 -0.22 1.25 1.85 2.25 2.47 2.63 2.75 2.86 2.91
0.8 of the way from Γ to T: -0.71 -0.64 -0.59 -0.54 -0.48 -0.40 -0.29 -0.24 1.29 1.82 2.25 2.47 2.63 2.75 2.86 2.91
0.9 of the way from Γ to T: -0.72 -0.64 -0.60 -0.52 -0.48 -0.41 -0.28 -0.26 1.31 1.80 2.25 2.47 2.63 2.75 2.86 2.90
0.1 of the way from U to Γ: -1.03 -0.97 -0.91 -0.74 -0.67 -0.59 -0.54 -0.35 1.12 1.72 2.46 2.51 2.70 2.81 2.83 2.88
0.2 of the way from U to Γ: -1.01 -0.94 -0.89 -0.74 -0.68 -0.56 -0.54 -0.34 1.14 1.76 2.47 2.52 2.71 2.81 2.83 2.88
0.3 of the way from U to Γ: -0.97 -0.92 -0.85 -0.74 -0.67 -0.54 -0.50 -0.33 1.16 1.81 2.49 2.54 2.71 2.81 2.83 2.88
0.4 of the way from U to Γ: -0.94 -0.86 -0.82 -0.72 -0.63 -0.53 -0.43 -0.31 1.17 1.86 2.51 2.57 2.69 2.81 2.83 2.87
0.5 of the way from U to Γ: -0.88 -0.81 -0.77 -0.68 -0.59 -0.49 -0.36 -0.28 1.16 1.92 2.53 2.59 2.65 2.79 2.83 2.87
0.6 of the way from U to Γ: -0.80 -0.76 -0.71 -0.64 -0.55 -0.45 -0.29 -0.24 1.13 1.96 2.53 2.58 2.65 2.75 2.83 2.88
0.7 of the way from U to Γ: -0.74 -0.71 -0.66 -0.60 -0.50 -0.43 -0.24 -0.20 1.09 2.00 2.46 2.58 2.65 2.71 2.83 2.90
0.8 of the way from U to Γ: -0.70 -0.69 -0.64 -0.55 -0.47 -0.41 -0.20 -0.15 1.04 2.02 2.37 2.56 2.61 2.72 2.84 2.91
0.9 of the way from U to Γ: -0.69 -0.66 -0.64 -0.53 -0.48 -0.35 -0.18 -0.12 1.02 2.03 2.28 2.50 2.62 2.74 2.85 2.92
0.1 of the way from Γ to V: -0.69 -0.66 -0.63 -0.52 -0.49 -0.35 -0.18 -0.12 1.02 2.03 2.28 2.50 2.62 2.74 2.85 2.92
0.2 of the way from Γ to V: -0.70 -0.68 -0.62 -0.54 -0.49 -0.42 -0.20 -0.14 1.05 2.01 2.37 2.56 2.61 2.72 2.84 2.91
0.3 of the way from Γ to V: -0.74 -0.69 -0.61 -0.59 -0.51 -0.46 -0.23 -0.17 1.11 1.97 2.46 2.58 2.65 2.71 2.83 2.89
0.4 of the way from Γ to V: -0.77 -0.71 -0.68 -0.60 -0.54 -0.47 -0.27 -0.21 1.17 1.92 2.53 2.58 2.65 2.75 2.83 2.88
0.5 of the way from Γ to V: -0.82 -0.76 -0.74 -0.64 -0.59 -0.49 -0.32 -0.27 1.21 1.86 2.53 2.60 2.64 2.80 2.83 2.87
0.6 of the way from Γ to V: -0.88 -0.81 -0.76 -0.70 -0.65 -0.52 -0.39 -0.32 1.24 1.81 2.51 2.56 2.69 2.82 2.83 2.88
0.7 of the way from Γ to V: -0.94 -0.85 -0.79 -0.76 -0.71 -0.57 -0.47 -0.36 1.25 1.77 2.49 2.53 2.72 2.82 2.84 2.88
0.8 of the way from Γ to V: -1.00 -0.92 -0.85 -0.80 -0.76 -0.64 -0.52 -0.38 1.26 1.74 2.48 2.51 2.71 2.82 2.84 2.88
0.9 of the way from Γ to V: -1.05 -0.97 -0.92 -0.83 -0.79 -0.70 -0.55 -0.39 1.26 1.73 2.47 2.50 2.68 2.81 2.84 2.88
The density of states per eV and atom, smeared by 0.1 eV, against the energy in eV from the valence top. An orbital's share counts only what lies in the atoms' spheres. Energies with no states are left out. Columns: total, Mn d, Sr d, Ag d, I p, I d, up, down.
-5.2: 0.19 0.00 0.00 0.01 0.09 0.00 0.10 0.09
-5.0: 0.22 0.00 0.00 0.01 0.10 0.00 0.11 0.11
-4.8: 0.16 0.00 0.00 0.01 0.07 0.00 0.08 0.07
-4.6: 0.29 0.00 0.00 0.03 0.11 0.00 0.19 0.11
-4.4: 0.36 0.01 0.00 0.05 0.11 0.00 0.25 0.11
-4.2: 0.83 0.02 0.00 0.21 0.21 0.00 0.44 0.39
-4.0: 1.20 0.06 0.00 0.36 0.29 0.00 0.63 0.56
-3.8: 1.70 0.17 0.00 0.53 0.38 0.00 0.99 0.71
-3.6: 1.76 0.17 0.00 0.61 0.37 0.00 0.97 0.79
-3.4: 1.66 0.17 0.00 0.59 0.33 0.00 0.94 0.72
-3.2: 1.95 0.22 0.00 0.81 0.32 0.00 1.07 0.88
-3.0: 2.06 0.30 0.00 0.97 0.26 0.00 1.18 0.88
-2.8: 1.61 0.18 0.00 0.73 0.24 0.00 0.85 0.75
-2.6: 1.27 0.11 0.00 0.43 0.28 0.00 0.65 0.62
-2.4: 1.22 0.08 0.00 0.28 0.36 0.00 0.63 0.59
-2.2: 1.13 0.07 0.00 0.19 0.39 0.00 0.60 0.53
-2.0: 1.12 0.04 0.00 0.16 0.43 0.00 0.55 0.58
-1.8: 1.25 0.04 0.01 0.15 0.51 0.00 0.57 0.68
-1.6: 1.37 0.04 0.01 0.15 0.59 0.00 0.65 0.72
-1.4: 1.50 0.03 0.01 0.15 0.67 0.00 0.72 0.77
-1.2: 1.42 0.03 0.01 0.13 0.66 0.00 0.71 0.71
-1.0: 1.37 0.02 0.01 0.12 0.66 0.00 0.68 0.69
-0.8: 1.22 0.02 0.01 0.13 0.59 0.00 0.62 0.60
-0.6: 1.13 0.03 0.00 0.16 0.53 0.00 0.60 0.54
-0.4: 0.82 0.05 0.00 0.12 0.38 0.00 0.47 0.35
-0.2: 0.61 0.06 0.00 0.08 0.28 0.00 0.44 0.17
0.0: 0.14 0.02 0.00 0.02 0.07 0.00 0.12 0.02
1.0: 0.09 0.00 0.00 0.00 0.05 0.00 0.04 0.04
1.2: 0.22 0.00 0.00 0.01 0.12 0.00 0.11 0.11
1.4: 0.11 0.00 0.00 0.00 0.06 0.00 0.05 0.05
1.6: 0.07 0.00 0.00 0.00 0.04 0.00 0.04 0.04
1.8: 0.23 0.00 0.00 0.00 0.13 0.00 0.11 0.12
2.0: 0.11 0.00 0.00 0.00 0.07 0.00 0.05 0.06
2.2: 0.04 0.02 0.00 0.00 0.01 0.00 0.01 0.04
2.4: 0.17 0.12 0.00 0.00 0.00 0.00 0.00 0.17
2.6: 0.39 0.28 0.00 0.00 0.01 0.01 0.00 0.39
2.8: 0.53 0.39 0.00 0.00 0.01 0.01 0.00 0.53
3.0: 0.39 0.25 0.00 0.00 0.02 0.01 0.03 0.36
3.2: 0.45 0.25 0.00 0.00 0.03 0.01 0.08 0.37
3.4: 0.36 0.16 0.00 0.00 0.03 0.01 0.12 0.25
3.6: 0.40 0.02 0.02 0.00 0.05 0.02 0.25 0.15
3.8: 0.49 0.02 0.03 0.00 0.06 0.02 0.24 0.25
4.0: 0.39 0.02 0.03 0.00 0.05 0.02 0.21 0.18
4.2: 0.43 0.01 0.04 0.00 0.05 0.02 0.20 0.23
4.4: 0.33 0.01 0.04 0.00 0.03 0.02 0.19 0.14
4.6: 0.36 0.00 0.06 0.00 0.03 0.02 0.17 0.18
4.8: 0.52 0.01 0.09 0.00 0.03 0.03 0.23 0.29
5.0: 0.55 0.01 0.10 0.00 0.03 0.03 0.28 0.26
5.2: 0.85 0.01 0.16 0.01 0.04 0.05 0.42 0.43
5.4: 0.92 0.01 0.19 0.01 0.05 0.06 0.45 0.46
5.6: 0.95 0.01 0.20 0.01 0.05 0.06 0.48 0.47
5.8: 0.94 0.01 0.18 0.01 0.06 0.06 0.48 0.46
6.0: 0.98 0.01 0.17 0.01 0.06 0.07 0.50 0.47
6.2: 0.91 0.01 0.14 0.01 0.06 0.07 0.46 0.45
6.4: 0.86 0.01 0.11 0.01 0.06 0.07 0.44 0.42
6.6: 0.83 0.01 0.08 0.01 0.06 0.08 0.44 0.39
6.8: 0.88 0.01 0.07 0.01 0.06 0.09 0.46 0.42
7.0: 0.90 0.01 0.07 0.01 0.06 0.09 0.45 0.45
7.2: 0.92 0.01 0.06 0.01 0.07 0.10 0.45 0.47
7.4: 0.91 0.01 0.05 0.01 0.06 0.10 0.45 0.46
7.6: 0.91 0.01 0.05 0.01 0.06 0.11 0.47 0.44
7.8: 0.98 0.01 0.05 0.01 0.07 0.12 0.48 0.50
8.0: 1.01 0.01 0.05 0.01 0.08 0.13 0.49 0.52
8.2: 0.92 0.01 0.04 0.01 0.07 0.12 0.46 0.47
8.4: 0.89 0.01 0.04 0.01 0.07 0.12 0.40 0.48

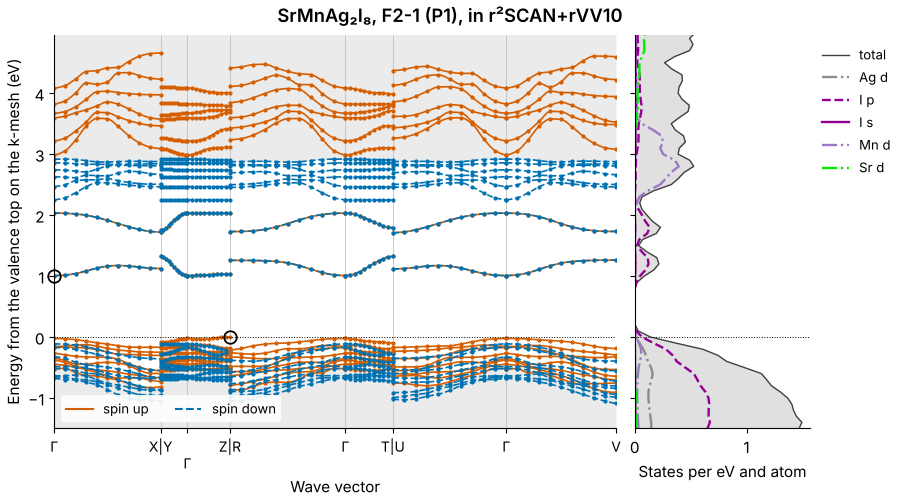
Bands and density of states of F2-1, in its cell of 24 atoms. The gap is 1.01 eV and indirect. The valence top lies at Z with most weight on I p, and the conduction bottom at Γ with most on I p. Dots are calculated levels and lines join them in order of energy; only 16 bands round the valence top were kept for each spin, and any others lie in the grey areas. Rings mark the band edges.
